# Thermoelectric transport: YbTi6CoSbAuF36, polymorph F3

The bands are VASP's, in r²SCAN, with a Hubbard U where the polymorph has one.

The nominal charges in YbTi6CoSbAuF36 are Yb +3, Ti +4, Co +3, Sb +3, Au +3 and F -1.

## Thermoelectric transport in YbTi6CoSbAuF36 (F3)

The values are those of one ordering, F3-1, which stands for 96% of the polymorph at 300 K. The other orderings are left out, and so is the scattering by disorder. The bands, and any rates of scattering, are those of the calculation of the carriers.

### From the bands alone

The Seebeck coefficient S is the mean entropy that a carrier takes with it, over its charge. It depends on how the time between collisions changes with energy, and not on its size, so with few carriers, all of one kind, the bands nearly settle it. Rigid bands are filled to each doping. Two simple models show how much it hangs on the scattering: one time for all carriers, and a rate in proportion to the density of states, as sound waves give. σ/τ is the conductivity for each second of that one time. A mean S is tr(σS)/tr σ, in which each direction counts by its conductivity, so off-diagonal terms can put it outside the three entries shown. The second model's rate can turn the sign of S, which is that model's doing and no prediction. Where heat excites about as many carriers as the doping gives, electrons and holes cancel in S, which then hangs on the gap and on the ratio of their times.

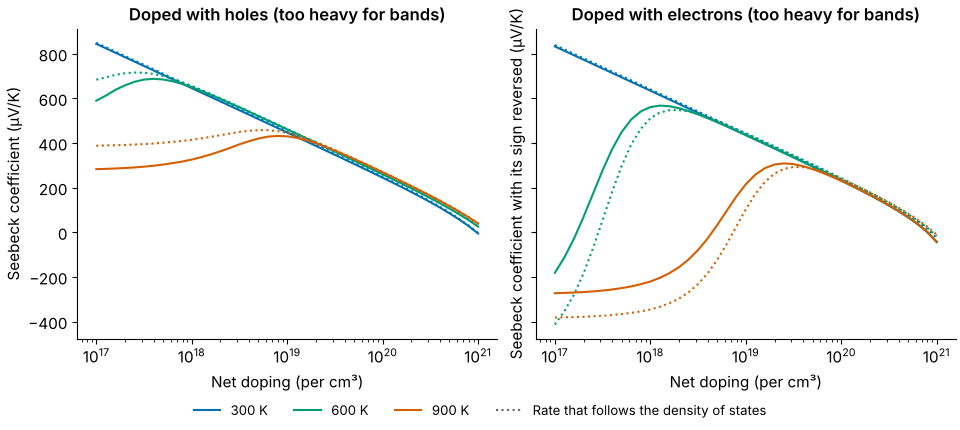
The Seebeck coefficient of YbTi6CoSbAuF36 (F3) from its bands alone, for grains side by side. Solid lines give every carrier the same time between collisions, and dotted ones a rate of scattering in proportion to the density of states. Where the carriers are too heavy for bands, the values are only formal.

With holes, which are too heavy for band transport, so that these are formal values, BoltzTraP2's sums give the following, with S in μV/K:

| T (K) | Net doping per cm³ | Fermi level into the band (eV) | S xx | S yy | S zz | Mean S | Mean S in the second model | σ/τ (S/(m s)) |
| --- | --- | --- | --- | --- | --- | --- | --- | --- |
| 300 | 10¹⁷ | −0.233 | +845 | +861 | +853 | +845 | +850 | 3.23×10¹³ |
| 300 | 3×10¹⁷ | −0.205 | +750 | +767 | +758 | +750 | +755 | 9.69×10¹³ |
| 300 | 10¹⁸ | −0.174 | +646 | +663 | +654 | +646 | +651 | 3.23×10¹⁴ |
| 300 | 3×10¹⁸ | −0.145 | +551 | +568 | +559 | +551 | +556 | 9.68×10¹⁴ |
| 300 | 10¹⁹ | −0.114 | +447 | +465 | +456 | +447 | +452 | 3.21×10¹⁵ |
| 300 | 3×10¹⁹ | −0.085 | +352 | +371 | +361 | +352 | +357 | 9.55×10¹⁵ |
| 300 | 10²⁰ | −0.053 | +245 | +269 | +258 | +245 | +250 | 3.07×10¹⁶ |
| 300 | 3×10²⁰ | −0.020 | +140 | +181 | +165 | +140 | +145 | 8.25×10¹⁶ |
| 300 | 10²¹ | +0.029 | −5 | +104 | +85 | −5 | −3 | 1.54×10¹⁷ |
| 600 | 10¹⁷ | −0.460 | +591 | +155 | −207 | +590 | +684 | 3.21×10¹³ |
| 600 | 3×10¹⁷ | −0.428 | +683 | +517 | +251 | +683 | +716 | 5.45×10¹³ |
| 600 | 10¹⁸ | −0.372 | +651 | +667 | +609 | +651 | +656 | 1.55×10¹⁴ |
| 600 | 3×10¹⁸ | −0.316 | +564 | +607 | +591 | +564 | +567 | 4.55×10¹⁴ |
| 600 | 10¹⁹ | −0.253 | +461 | +507 | +497 | +461 | +463 | 1.51×10¹⁵ |
| 600 | 3×10¹⁹ | −0.196 | +366 | +413 | +403 | +366 | +368 | 4.48×10¹⁵ |
| 600 | 10²⁰ | −0.132 | +260 | +308 | +298 | +260 | +262 | 1.44×10¹⁶ |
| 600 | 3×10²⁰ | −0.070 | +158 | +211 | +202 | +158 | +160 | 3.85×10¹⁶ |
| 600 | 10²¹ | +0.012 | +26 | +94 | +86 | +26 | +27 | 8.01×10¹⁶ |
| 900 | 10¹⁷ | −0.486 | +285 | −45 | −271 | +283 | +388 | 4.06×10¹⁴ |
| 900 | 3×10¹⁷ | −0.484 | +295 | −29 | −261 | +293 | +395 | 4.12×10¹⁴ |
| 900 | 10¹⁸ | −0.475 | +327 | +24 | −221 | +326 | +415 | 4.37×10¹⁴ |
| 900 | 3×10¹⁸ | −0.452 | +391 | +165 | −90 | +390 | +448 | 5.34×10¹⁴ |
| 900 | 10¹⁹ | −0.392 | +430 | +386 | +247 | +430 | +446 | 1.04×10¹⁵ |
| 900 | 3×10¹⁹ | −0.312 | +370 | +399 | +371 | +370 | +373 | 2.79×10¹⁵ |
| 900 | 10²⁰ | −0.217 | +269 | +309 | +303 | +269 | +271 | 8.86×10¹⁵ |
| 900 | 3×10²⁰ | −0.126 | +169 | +212 | +209 | +169 | +170 | 2.39×10¹⁶ |
| 900 | 10²¹ | −0.008 | +39 | +89 | +89 | +39 | +40 | 5.27×10¹⁶ |

With four different tenths of the k-points left out of the fit, the mean S at 300 K and 10¹⁹ holes per cm³ is +447.3, +447.3, +447.3 and +447.3.

With electrons, which are too heavy for band transport, so that these are formal values, BoltzTraP2's sums give the following, with S in μV/K:

| T (K) | Net doping per cm³ | Fermi level into the band (eV) | S xx | S yy | S zz | Mean S | Mean S in the second model | σ/τ (S/(m s)) |
| --- | --- | --- | --- | --- | --- | --- | --- | --- |
| 300 | 10¹⁷ | −0.239 | −833 | −834 | −844 | −833 | −840 | 9.85×10¹² |
| 300 | 3×10¹⁷ | −0.211 | −739 | −739 | −750 | −739 | −745 | 2.96×10¹³ |
| 300 | 10¹⁸ | −0.179 | −635 | −636 | −646 | −635 | −641 | 9.85×10¹³ |
| 300 | 3×10¹⁸ | −0.151 | −540 | −541 | −551 | −540 | −546 | 2.95×10¹⁴ |
| 300 | 10¹⁹ | −0.120 | −436 | −437 | −447 | −436 | −442 | 9.79×10¹⁴ |
| 300 | 3×10¹⁹ | −0.091 | −340 | −341 | −351 | −340 | −347 | 2.90×10¹⁵ |
| 300 | 10²⁰ | −0.059 | −232 | −234 | −244 | −233 | −239 | 9.24×10¹⁵ |
| 300 | 3×10²⁰ | −0.026 | −125 | −129 | −137 | −126 | −134 | 2.40×10¹⁶ |
| 300 | 10²¹ | +0.026 | +44 | +36 | +32 | +44 | +25 | 3.68×10¹⁶ |
| 600 | 10¹⁷ | −0.457 | +185 | −392 | −595 | +182 | +413 | 2.19×10¹³ |
| 600 | 3×10¹⁷ | −0.425 | −252 | −595 | −673 | −255 | −25 | 2.41×10¹³ |
| 600 | 10¹⁸ | −0.369 | −561 | −620 | −633 | −561 | −511 | 5.28×10¹³ |
| 600 | 3×10¹⁸ | −0.313 | −532 | −541 | −546 | −532 | −533 | 1.50×10¹⁴ |
| 600 | 10¹⁹ | −0.250 | −436 | −439 | −443 | −436 | −444 | 4.95×10¹⁴ |
| 600 | 3×10¹⁹ | −0.193 | −341 | −343 | −347 | −341 | −350 | 1.47×10¹⁵ |
| 600 | 10²⁰ | −0.128 | −233 | −236 | −239 | −233 | −243 | 4.67×10¹⁵ |
| 600 | 3×10²⁰ | −0.064 | −127 | −129 | −133 | −127 | −138 | 1.21×10¹⁶ |
| 600 | 10²¹ | +0.038 | +43 | +39 | +36 | +43 | +16 | 1.88×10¹⁶ |
| 900 | 10¹⁷ | −0.469 | +274 | −59 | −281 | +273 | +382 | 3.99×10¹⁴ |
| 900 | 3×10¹⁷ | −0.467 | +264 | −74 | −290 | +262 | +375 | 3.94×10¹⁴ |
| 900 | 10¹⁸ | −0.458 | +222 | −123 | −321 | +220 | +346 | 3.77×10¹⁴ |
| 900 | 3×10¹⁸ | −0.435 | +92 | −236 | −377 | +90 | +241 | 3.55×10¹⁴ |
| 900 | 10¹⁹ | −0.374 | −213 | −363 | −405 | −215 | −103 | 4.47×10¹⁴ |
| 900 | 3×10¹⁹ | −0.294 | −307 | −333 | −341 | −307 | −292 | 1.02×10¹⁵ |
| 900 | 10²⁰ | −0.198 | −230 | −235 | −237 | −231 | −239 | 3.12×10¹⁵ |
| 900 | 3×10²⁰ | −0.102 | −127 | −129 | −131 | −127 | −140 | 8.10×10¹⁵ |
| 900 | 10²¹ | +0.051 | +42 | +40 | +38 | +42 | +10 | 1.26×10¹⁶ |

With four different tenths of the k-points left out of the fit, the mean S at 300 K and 10¹⁹ electrons per cm³ is −435.9, −436.0, −435.9 and −435.9.

### Limits

The error bar on a Seebeck coefficient from the bands alone is its largest change when a tenth of the k-points is left out of the fit. That covers the sampling alone, and not the functional or the model. Spin–orbit coupling is left out of F3-1, though heavy elements make up much of a band edge in the run that relaxed the cell, so that side's mass is uncertain. U − J is 3.7 eV on Co d, as fixed by matching half of HSE06's gap in this compound; 5 eV on Yb f, as fixed by matching HSE06's moment in this compound. The moments were started opposed, as in the lowest of the calculated orders that fit this cell, and the cell ended with 3.0 μB. That state is kept at every temperature. That parts the two spins' edges by 911 meV for holes and 953 meV for electrons. Once heat disorders the moments both spins would count alike, which can double a band's effective density of states and add up to (k/e) ln 2 to the size of its Seebeck coefficient. Spin–orbit coupling is left out, though it's strong in the open f shell of Yb. So the moments are of spin alone, and wherever f states carry the current these values may be off by far more than their error bars. Any open shell's filling is the one in which the run settled, and wasn't compared with others. No power factor is given. Moments that heat has disordered would scatter the carriers and change their bands, which this calculation leaves out. The holes are so heavy that they may hop, and the Seebeck coefficient of a band then doesn't apply. The electrons are so heavy that they may hop, and the Seebeck coefficient of a band then doesn't apply. The bands are taken as rigid, and as they are at 0 K. Whether the crystal can be doped so far, or survives these temperatures, isn't decided here.
